# The vibrations of K4TaNbVSbO12

The nominal charges in K4TaNbVSbO12 are K +1, Ta +5, Nb +5, V +5, Sb +5 and O -2. These are the harmonic vibrations of its low states, in a learned interatomic potential.

## S1, at 0.0 meV/atom

Harmonic phonons, in a supercell of 160 atoms: the mean frequency is 10.46 THz and the highest 28.79 THz.
This small supercell only interpolates most wave vectors, so imaginary modes in it are weak evidence of instability. They came out at q = (0, 0.5, 0), 1.99i THz (its cell is too large to follow); q = (0, 0.5, 0.5), 1.97i THz (its cell is too large to follow).
On the mesh, 0.2% of the modes came out below 0.3i THz. Imaginary modes count as real in what follows.
The zero-point energy is 64.9 meV/atom. The vibrational free energy is 38.0 meV/atom at 300 K and -172.1 at 900 K, with entropies of 2.37 and 5.32 k per atom.

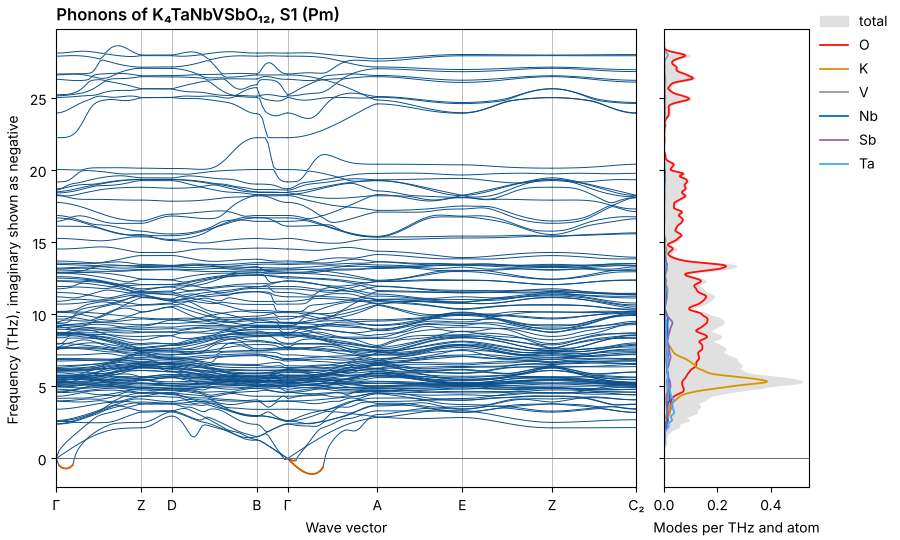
The phonon dispersion of S1, the lowest state, and its density of states by element, from finite displacements in a supercell of 1280 atoms in the learned potential, with no splitting of longitudinal and transverse optical modes at Γ. A branch dips to 1.08i THz, but only where it is interpolated: at the wave vectors that the supercell holds, none is imaginary. The search's smaller supercell had given 1.99i THz at q = (0, 0.5, 0), which this one doesn't bear out. The top tenth of the frequency range, which ends near 28.5 THz, is 90% O by kinetic energy, and the lowest 15% of the modes are 33% K, 21% O and 19% Ta.

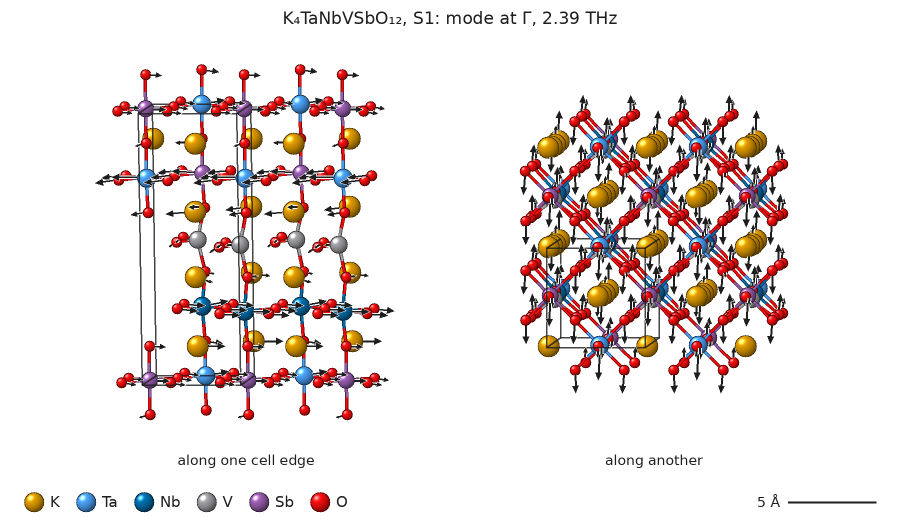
The lowest optical mode at Γ, in S1: 2.39 THz (80 cm⁻¹). By kinetic energy it is 37% Ta, 20% Sb, 14% K, 14% Nb and 14% O. The arrows give the atoms' displacements, much enlarged and seen along two edges of the cell. Those under 15% of the largest are left out.

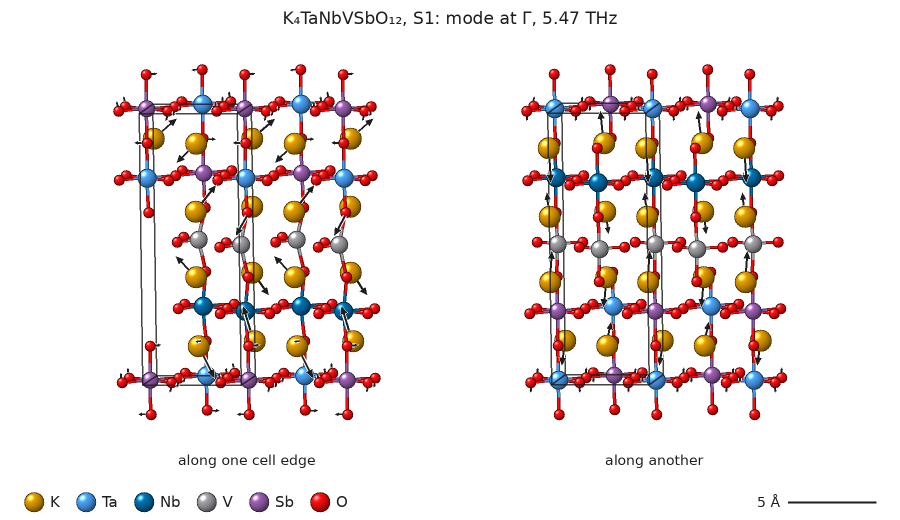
The mode at Γ in which K carries most of the motion, in S1: 5.47 THz (182 cm⁻¹). By kinetic energy it is 95% K. The arrows give the atoms' displacements, much enlarged and seen along two edges of the cell. Those under 15% of the largest are left out.

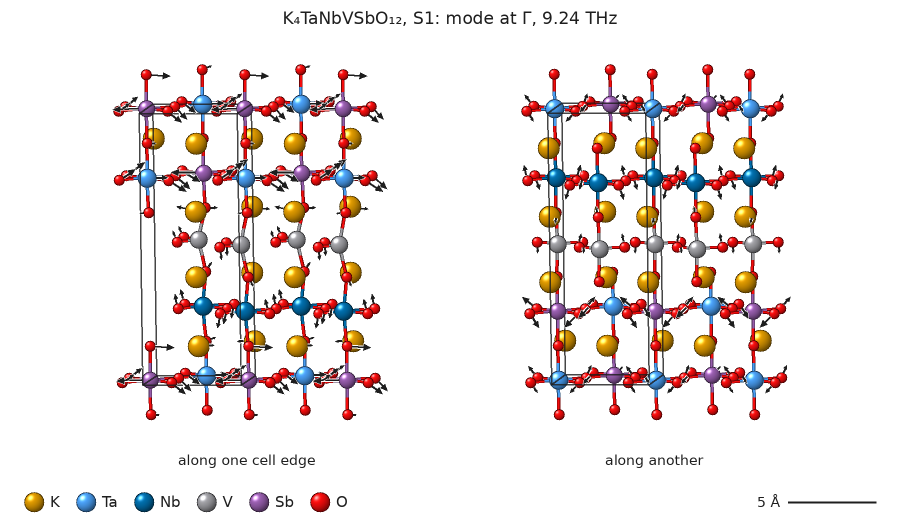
The mode at Γ in which Sb carries most of the motion, in S1: 9.24 THz (308 cm⁻¹). By kinetic energy it is 56% Sb, 20% Ta and 20% O. The arrows give the atoms' displacements, much enlarged and seen along two edges of the cell. Those under 15% of the largest are left out.

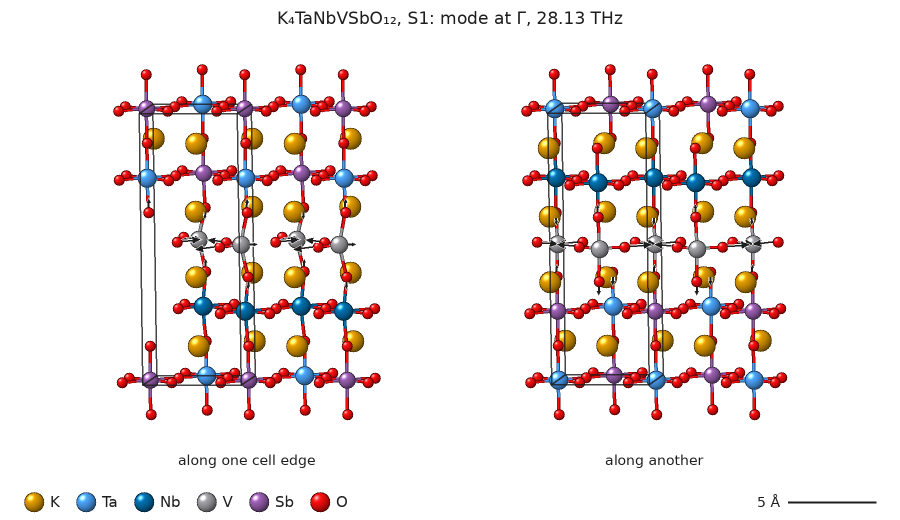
The highest mode at Γ, in S1: 28.13 THz (938 cm⁻¹). By kinetic energy it is 86% O and 14% V. The arrows give the atoms' displacements, much enlarged and seen along two edges of the cell. Those under 15% of the largest are left out.
